# Core-level photoemission: KAsPo3, polymorph S1

The nominal charges in KAsPo3 are K +1, As +5 and Po -2.

A core electron's binding energy is the cost of taking it out, and has two parts. The first is the depth of its level in the ground state, which follows the electrostatic potential at the atom. The second is the energy that the other electrons gain as they screen the hole. The second's change between crystals can outweigh the first's, so both are calculated. What the hole adds to the depth is E(hole) − E(ground) + the level in that supercell + the images' correction, or in a metal less the Fermi level in place of that correction. Softer PAW files move the zero of all levels, so a supercell's level differs from that in the crystal's own cell.

The depths come from the crystal's own cell, in r²SCAN at a cutoff of 500 eV, on the structure that r²SCAN+rVV10 relaxed. They are repeated in LAK, a meta-GGA of another design, for an error bar. A level includes exchange and correlation, and feels the potential over its own shell, so its shifts differ from shell to shell, and from those of the electrostatic potential at the core. The holes are made one at a time in supercells, in the same functional at 450 eV with the atoms held, and with softer PAW files for the atoms that only screen. They are made on sites that are picked to differ in depth and in neighbours, and each other site takes the screening of the one that is most like it in both.

Every energy with a hole holds a constant of that atom's PAW file, so the sums below aren't binding energies, and only their differences between crystals or sites have meaning. Each crystal's energies are counted from its own valence top, or from its Fermi level if it has no gap. A spectrometer counts from the Fermi level, whose place in a gap depends on the sample, so a measurement would shift all of one insulator's lines together, and their spacings are the safer test. Spin–orbit partners, multiplets and satellites aren't calculated.

Polymorph S1 has the space group P-1 and 10 atoms in its cell. Taken as metals: KAsPo3, K2Po5, As, Po. Po is taken as a metal, but on this k-mesh has 0.42 eV between its filled and empty levels. Its zero, and any shift between it and another phase, is unsure by about that much, which ± leaves out.

For reference, K2Po5, As and Po are relaxed in the same way and put through the same calculation. They made up the lowest mixture of competing phases at 0 K in the learned potential of the structure search. DFT may favour another mixture, so a sample that split could hold other phases, with other spectra.

## KAsPo3, polymorph S1

Within 0.02 Å its space group is P-1, and its cell of 10 atoms has these vectors in Å, which fix x, y and z: a₁ = (6.4600, 0.0013, -0.0572); a₂ = (1.6328, 6.4449, 0.0034); a₃ = (2.0113, 2.6969, 8.9210). Each atom's number in VASP's tables for this cell (a supercell has its own), its site and its fractional coordinates are:

```
  1 K1    0.79549 0.93824 0.73739
  2 K1    0.17741 0.09001 0.22208
  3 As1   0.30374 0.52745 0.45475
  4 As1   0.66924 0.50135 0.50424
  5 Po1   0.29635 0.10478 0.60074
  6 Po1   0.67677 0.92396 0.35839
  7 Po2   0.06152 0.37807 0.84606
  8 Po3   0.42055 0.57259 0.14950
  9 Po3   0.55284 0.45582 0.80930
 10 Po2   0.91125 0.65015 0.11300
```

| Site | Atoms in the cell | Neighbours (within 1.2 times either atom's nearest, as they are or scaled by covalent radii, with no atom but hydrogen between; a cation among anions lists only those) |
| --- | --- | --- |
| K1 | 2 | 8 Po at 3.51–4.21 Å |
| As1 | 2 | 2 Po at 2.71–2.79 Å; 1 Po at 3.65 Å |
| Po1 | 2 | 1 As at 2.71 Å; 2 Po at 3.30–3.32 Å; 3 K at 3.51–3.88 Å |
| Po2 | 2 | 4 Po at 3.27–3.44 Å; 2 K at 3.60 Å; 1 As at 3.65 Å; 1 K at 4.21 Å |
| Po3 | 2 | 1 As at 2.79 Å; 3 Po at 3.27–3.47 Å; 2 K at 3.64–3.72 Å |

The ground state in r²SCAN, on a 6×6×4 mesh, where the Fermi level is at 2.3727 eV. Its core levels, by atom, are:

```
       N       E                     dE             d eps       ncg     rms          rms(c)
DAV:   7    -0.405742168705E+03   -0.10280E-05   -0.47311E-06  8499   0.622E-02
   1 F= -.40574217E+03 E0= -.40573943E+03  d E =-.546980E-02

the core state eigenenergies are
   1-  1s  -3553.5801  2s   -358.0804  2p   -285.0347
   2-  1s  -3553.5801  2s   -358.0805  2p   -285.0348
   3-  1s -11783.6980  2s  -1504.2640  2p  -1322.5804  3s   -193.9649  3p   -136.5504
       3d    -41.5253
   4-  1s -11783.6962  2s  -1504.2624  2p  -1322.5788  3s   -193.9639  3p   -136.5494
       3d    -41.5244
   5-  1s -93465.5912  2s -16909.9517  2p -14429.7745  3s  -4121.4688  3p  -3413.7072
       3d  -2716.6452  4s   -967.1272  4p   -734.1628  4d   -471.3543  4f   -182.9889
       5p   -106.9085
   6-  1s -93465.5900  2s -16909.9505  2p -14429.7734  3s  -4121.4675  3p  -3413.7060
       3d  -2716.6440  4s   -967.1258  4p   -734.1614  4d   -471.3529  4f   -182.9876
       5p   -106.9069
   7-  1s -93465.4403  2s -16909.7970  2p -14429.6201  3s  -4121.3105  3p  -3413.5489
       3d  -2716.4871  4s   -966.9647  4p   -733.9999  4d   -471.1910  4f   -182.8253
       5p   -106.7382
   8-  1s -93465.6620  2s -16910.0192  2p -14429.8422  3s  -4121.5348  3p  -3413.7732
       3d  -2716.7111  4s   -967.1921  4p   -734.2276  4d   -471.4189  4f   -183.0534
       5p   -106.9726
   9-  1s -93465.6638  2s -16910.0210  2p -14429.8440  3s  -4121.5365  3p  -3413.7750
       3d  -2716.7129  4s   -967.1937  4p   -734.2292  4d   -471.4206  4f   -183.0551
       5p   -106.9740
  10-  1s -93465.4382  2s -16909.7949  2p -14429.6181  3s  -4121.3085  3p  -3413.5469
       3d  -2716.4851  4s   -966.9627  4p   -733.9979  4d   -471.1890  4f   -182.8233
       5p   -106.7363
```

The ground state in LAK, on a 6×6×4 mesh, where the Fermi level is at 2.7221 eV. Its core levels, by atom, are:

```
       N       E                     dE             d eps       ncg     rms          rms(c)
DAV:   9     0.349707843697E+03   -0.11445E-05   -0.50255E-06  9006   0.220E-02
   1 F= 0.34970784E+03 E0= 0.34971080E+03  d E =-.590943E-02

the core state eigenenergies are
   1-  1s  -3559.5148  2s   -360.9736  2p   -287.9698
   2-  1s  -3559.5149  2s   -360.9737  2p   -287.9699
   3-  1s -11797.0736  2s  -1510.8563  2p  -1329.9780  3s   -197.0437  3p   -139.3179
       3d    -43.4697
   4-  1s -11797.0720  2s  -1510.8548  2p  -1329.9765  3s   -197.0428  3p   -139.3170
       3d    -43.4689
   5-  1s -93500.6798  2s -16933.0345  2p -14455.3899  3s  -4132.0012  3p  -3424.9070
       3d  -2729.2104  4s   -972.1200  4p   -739.0899  4d   -476.4202  4f   -187.6301
       5p   -108.7116
   6-  1s -93500.6782  2s -16933.0329  2p -14455.3884  3s  -4131.9997  3p  -3424.9055
       3d  -2729.2089  4s   -972.1185  4p   -739.0884  4d   -476.4187  4f   -187.6286
       5p   -108.7102
   7-  1s -93500.5270  2s -16932.8791  2p -14455.2349  3s  -4131.8424  3p  -3424.7481
       3d  -2729.0518  4s   -971.9567  4p   -738.9263  4d   -476.2563  4f   -187.4656
       5p   -108.5379
   8-  1s -93500.7485  2s -16933.1009  2p -14455.4565  3s  -4132.0667  3p  -3424.9724
       3d  -2729.2758  4s   -972.1846  4p   -739.1546  4d   -476.4848  4f   -187.6945
       5p   -108.7748
   9-  1s -93500.7493  2s -16933.1017  2p -14455.4573  3s  -4132.0676  3p  -3424.9733
       3d  -2729.2767  4s   -972.1857  4p   -739.1556  4d   -476.4859  4f   -187.6956
       5p   -108.7761
  10-  1s -93500.5256  2s -16932.8776  2p -14455.2334  3s  -4131.8409  3p  -3424.7466
       3d  -2729.0503  4s   -971.9553  4p   -738.9248  4d   -476.2548  4f   -187.4642
       5p   -108.5364
```

A level's depth is the Fermi level less its own energy:

| Site | Shell | Depth in r²SCAN (eV) | Depth in LAK (eV) |
| --- | --- | --- | --- |
| K1 | 2p | 287.407 | 290.692 |
| As1 | 3d | 43.898 | 46.191 |
| Po1 | 4f | 185.361 | 190.351 |
| Po2 | 4f | 185.197 | 190.187 |
| Po3 | 4f | 185.427 | 190.417 |

Its holes are made in a supercell of 40 atoms, in which a hole's images lie at least 11.5 Å away. It has no gap, so the electron stays in the cell, at the Fermi level.

A hole in K1's 2p shell, on a 3×3×3 mesh. The settings with the hole are below, and then the last cycles without it and with it.

```
ENCUT = 450
LREAL = Auto
NBANDS = 139
ISMEAR = 0
SIGMA = 0.1
NELECT = 243.0
METAGGA = R2SCAN
ICORELEVEL = 2
CLNT = 1
CLN = 2
CLL = 1
CLZ = 1

       N       E                     dE             d eps       ncg     rms          rms(c)
DAV:   7    -0.160780234178E+04   -0.96416E-04   -0.12930E-03  4560   0.917E-02    0.110E-01
DAV:   8    -0.160780237112E+04   -0.29345E-04   -0.38165E-04  4328   0.529E-02
   1 F= -.16078024E+04 E0= -.16077482E+04  d E =-.108368E+00
the core state eigenenergies are
   1-  1s  -3552.5734  2s   -357.0802  2p   -284.0338

       N       E                     dE             d eps       ncg     rms          rms(c)
DAV:  19    -0.174402240871E+04   -0.62335E-04   -0.66792E-04  5056   0.693E-02    0.182E-01
DAV:  20    -0.174402241679E+04   -0.80751E-05   -0.22728E-04  3856   0.417E-02
   1 F= -.17440224E+04 E0= -.17439633E+04  d E =-.118201E+00
```

VASP's list of core levels for the supercell without the hole has it at -284.0338 eV, and that run has its Fermi level at 3.3995 eV. So the hole adds (-1743.963) − (-1607.748) + (-284.034) − (3.400) = -423.648 eV to the level's depth.

A hole in As1's 3d shell, on a 3×3×3 mesh. The settings with the hole are below, and then the last cycles without it and with it.

```
ENCUT = 450
LREAL = Auto
NBANDS = 138
ISMEAR = 0
SIGMA = 0.1
METAGGA = R2SCAN
ICORELEVEL = 2
CLNT = 2
CLN = 3
CLL = 2
CLZ = 1
NELECT = 241.0

       N       E                     dE             d eps       ncg     rms          rms(c)
DAV:   7    -0.160530788934E+04   -0.21476E-04   -0.48016E-04  4400   0.479E-02    0.129E-01
DAV:   8    -0.160530791019E+04   -0.20850E-04   -0.52930E-05  2360   0.178E-02
   1 F= -.16053079E+04 E0= -.16052537E+04  d E =-.108364E+00
the core state eigenenergies are
   9-  1s -11782.7751  2s  -1503.3424  2p  -1321.6587  3s   -193.0454  3p   -135.6310
       3d    -40.6064

       N       E                     dE             d eps       ncg     rms          rms(c)
DAV:  12    -0.163241140592E+04   -0.16291E-03   -0.15304E-03  4216   0.919E-02    0.180E-01
DAV:  13    -0.163241138088E+04    0.25048E-04   -0.11646E-04  3280   0.250E-02
   1 F= -.16324114E+04 E0= -.16323545E+04  d E =-.113713E+00
```

VASP's list of core levels for the supercell without the hole has it at -40.6064 eV, and that run has its Fermi level at 3.2909 eV. So the hole adds (-1632.355) − (-1605.254) + (-40.606) − (3.291) = -70.998 eV to the level's depth.

A hole in Po1's 4f shell, on a 3×3×3 mesh. The settings with the hole are below, and then the last cycles without it and with it.

```
ENCUT = 450
LREAL = Auto
NBANDS = 144
ISMEAR = 0
SIGMA = 0.1
NELECT = 253.0
METAGGA = R2SCAN
ICORELEVEL = 2
CLNT = 3
CLN = 4
CLL = 3
CLZ = 1

       N       E                     dE             d eps       ncg     rms          rms(c)
DAV:   7    -0.160517487331E+04   -0.20275E-04   -0.91659E-04  4688   0.669E-02    0.748E-02
DAV:   8    -0.160517489610E+04   -0.22793E-04   -0.17723E-04  3192   0.385E-02
   1 F= -.16051749E+04 E0= -.16051207E+04  d E =-.108370E+00
the core state eigenenergies are
  17-  1s -93464.7802  2s -16909.1443  2p -14428.9669  3s  -4120.6656  3p  -3412.9042
       3d  -2715.8417  4s   -966.3304  4p   -733.3668  4d   -470.5588  4f   -182.1937
       5p   -106.1213

       N       E                     dE             d eps       ncg     rms          rms(c)
DAV:  11    -0.192700790505E+04   -0.59391E-04   -0.10040E-03  4768   0.121E-01    0.915E-02
DAV:  12    -0.192700793431E+04   -0.29263E-04   -0.34588E-04  4440   0.488E-02
   1 F= -.19270079E+04 E0= -.19269571E+04  d E =-.101682E+00
```

VASP's list of core levels for the supercell without the hole has it at -182.1937 eV, and that run has its Fermi level at 3.2172 eV. So the hole adds (-1926.957) − (-1605.121) + (-182.194) − (3.217) = -507.247 eV to the level's depth.

A hole in Po2's 4f shell, on a 3×3×3 mesh. The settings with the hole are below, and then the last cycles without it and with it.

```
ENCUT = 450
LREAL = Auto
NBANDS = 144
ISMEAR = 0
SIGMA = 0.1
NELECT = 253.0
METAGGA = R2SCAN
ICORELEVEL = 2
CLNT = 3
CLN = 4
CLL = 3
CLZ = 1

       N       E                     dE             d eps       ncg     rms          rms(c)
DAV:   7    -0.160517353717E+04   -0.41183E-04   -0.87319E-04  5344   0.698E-02    0.899E-02
DAV:   8    -0.160517355872E+04   -0.21549E-04   -0.12328E-04  2984   0.357E-02
   1 F= -.16051736E+04 E0= -.16051194E+04  d E =-.108396E+00
the core state eigenenergies are
  17-  1s -93464.5889  2s -16908.9494  2p -14428.7723  3s  -4120.4669  3p  -3412.7054
       3d  -2715.6431  4s   -966.1272  4p   -733.1631  4d   -470.3548  4f   -181.9893
       5p   -105.9096

       N       E                     dE             d eps       ncg     rms          rms(c)
DAV:  10    -0.192744065289E+04   -0.23693E-03   -0.36806E-03  6192   0.166E-01    0.103E+00
DAV:  11    -0.192744062383E+04    0.29063E-04   -0.22948E-04  4136   0.515E-02
   1 F= -.19274406E+04 E0= -.19273896E+04  d E =-.102082E+00
```

VASP's list of core levels for the supercell without the hole has it at -181.9893 eV, and that run has its Fermi level at 3.2173 eV. So the hole adds (-1927.390) − (-1605.119) + (-181.989) − (3.217) = -507.477 eV to the level's depth.

| Site | Depth (eV) | Hole taken from | What it adds (eV) | Sum (eV) |
| --- | --- | --- | --- | --- |
| K1 | 287.407 | K1 | -423.648 | -136.241 |
| As1 | 43.898 | As1 | -70.998 | -27.101 |
| Po1 | 185.361 | Po1 | -507.247 | -321.886 |
| Po2 | 185.197 | Po2 | -507.477 | -322.280 |
| Po3 | 185.427 | Po1 | -507.247 | -321.820 |

## K2Po5, a competing phase

Within 0.02 Å its space group is Cmcm, and its cell of 14 atoms has these vectors in Å, which fix x, y and z: a₁ = (6.1818, -4.5459, 0.0100); a₂ = (6.1818, 4.5459, 0.0100); a₃ = (-0.0044, 0.0000, 10.0650). Each atom's number in VASP's tables for this cell (a supercell has its own), its site and its fractional coordinates are:

```
  1 K1    0.55554 0.55554 0.24997
  2 K1    0.44565 0.44565 0.75032
  3 K2    0.18637 0.18638 0.25018
  4 K2    0.81480 0.81480 0.74941
  5 Po1   0.86494 0.37642 0.96319
  6 Po1   0.62431 0.13643 0.03664
  7 Po1   0.86450 0.37728 0.53654
  8 Po1   0.62380 0.13661 0.46316
  9 Po1   0.13643 0.62431 0.03664
 10 Po1   0.37642 0.86494 0.96319
 11 Po1   0.13661 0.62380 0.46316
 12 Po1   0.37728 0.86450 0.53654
 13 Po2   0.87562 0.87562 0.25013
 14 Po2   0.12542 0.12542 0.74963
```

| Site | Atoms in the cell | Neighbours (within 1.2 times either atom's nearest, as they are or scaled by covalent radii, with no atom but hydrogen between; a cation among anions lists only those) |
| --- | --- | --- |
| K1 | 2 | 9 Po at 3.73–3.96 Å |
| K2 | 2 | 9 Po at 3.79–3.91 Å |
| Po1 | 8 | 3 Po at 3.06–3.30 Å; 4 K at 3.73–3.91 Å |
| Po2 | 2 | 4 Po at 3.17 Å; 2 K at 3.84–3.96 Å |

The ground state in r²SCAN, on a 5×5×4 mesh, where the Fermi level is at 1.9334 eV. Its core levels, by atom, are:

```
       N       E                     dE             d eps       ncg     rms          rms(c)
DAV:   8    -0.634949921869E+03    0.20640E-06   -0.39890E-06  5268   0.369E-02
   1 F= -.63494992E+03 E0= -.63494266E+03  d E =-.145226E-01

the core state eigenenergies are
   1-  1s  -3554.1117  2s   -358.6031  2p   -285.5583
   2-  1s  -3554.1123  2s   -358.6036  2p   -285.5588
   3-  1s  -3554.0164  2s   -358.5073  2p   -285.4626
   4-  1s  -3554.0182  2s   -358.5090  2p   -285.4643
   5-  1s -93465.6174  2s -16909.9782  2p -14429.8010  3s  -4121.4939  3p  -3413.7324
       3d  -2716.6706  4s   -967.1501  4p   -734.1855  4d   -471.3769  4f   -183.0114
       5p   -106.9258
   6-  1s -93465.6168  2s -16909.9775  2p -14429.8004  3s  -4121.4932  3p  -3413.7317
       3d  -2716.6699  4s   -967.1493  4p   -734.1847  4d   -471.3761  4f   -183.0105
       5p   -106.9248
   7-  1s -93465.6140  2s -16909.9747  2p -14429.7976  3s  -4121.4904  3p  -3413.7289
       3d  -2716.6671  4s   -967.1465  4p   -734.1819  4d   -471.3733  4f   -183.0078
       5p   -106.9221
   8-  1s -93465.6149  2s -16909.9756  2p -14429.7985  3s  -4121.4914  3p  -3413.7299
       3d  -2716.6681  4s   -967.1476  4p   -734.1830  4d   -471.3743  4f   -183.0088
       5p   -106.9233
   9-  1s -93465.6168  2s -16909.9775  2p -14429.8004  3s  -4121.4932  3p  -3413.7317
       3d  -2716.6699  4s   -967.1493  4p   -734.1847  4d   -471.3761  4f   -183.0105
       5p   -106.9248
  10-  1s -93465.6174  2s -16909.9782  2p -14429.8010  3s  -4121.4939  3p  -3413.7324
       3d  -2716.6706  4s   -967.1501  4p   -734.1855  4d   -471.3769  4f   -183.0114
       5p   -106.9258
  11-  1s -93465.6149  2s -16909.9756  2p -14429.7985  3s  -4121.4914  3p  -3413.7299
       3d  -2716.6681  4s   -967.1476  4p   -734.1830  4d   -471.3743  4f   -183.0088
       5p   -106.9233
  12-  1s -93465.6140  2s -16909.9747  2p -14429.7976  3s  -4121.4904  3p  -3413.7289
       3d  -2716.6671  4s   -967.1465  4p   -734.1819  4d   -471.3733  4f   -183.0078
       5p   -106.9221
  13-  1s -93466.1678  2s -16910.5171  2p -14430.3406  3s  -4122.0303  3p  -3414.2688
       3d  -2717.2062  4s   -967.6873  4p   -734.7228  4d   -471.9140  4f   -183.5483
       5p   -107.4724
  14-  1s -93466.1684  2s -16910.5177  2p -14430.3412  3s  -4122.0310  3p  -3414.2695
       3d  -2717.2069  4s   -967.6880  4p   -734.7235  4d   -471.9147  4f   -183.5491
       5p   -107.4732
```

The ground state in LAK, on a 5×5×4 mesh, where the Fermi level is at 2.2701 eV. Its core levels, by atom, are:

```
       N       E                     dE             d eps       ncg     rms          rms(c)
DAV:   8     0.536914263663E+03   -0.13876E-05   -0.20384E-05  8516   0.565E-02
   1 F= 0.53691426E+03 E0= 0.53692263E+03  d E =-.167231E-01

the core state eigenenergies are
   1-  1s  -3560.0653  2s   -361.5163  2p   -288.5133
   2-  1s  -3560.0660  2s   -361.5169  2p   -288.5139
   3-  1s  -3559.9618  2s   -361.4120  2p   -288.4091
   4-  1s  -3559.9634  2s   -361.4136  2p   -288.4107
   5-  1s -93500.7381  2s -16933.0934  2p -14455.4489  3s  -4132.0579  3p  -3424.9636
       3d  -2729.2674  4s   -972.1731  4p   -739.1428  4d   -476.4729  4f   -187.6824
       5p   -108.7575
   6-  1s -93500.7376  2s -16933.0928  2p -14455.4483  3s  -4132.0573  3p  -3424.9630
       3d  -2729.2668  4s   -972.1725  4p   -739.1422  4d   -476.4722  4f   -187.6818
       5p   -108.7567
   7-  1s -93500.7340  2s -16933.0893  2p -14455.4448  3s  -4132.0537  3p  -3424.9594
       3d  -2729.2632  4s   -972.1690  4p   -739.1386  4d   -476.4687  4f   -187.6782
       5p   -108.7532
   8-  1s -93500.7350  2s -16933.0903  2p -14455.4458  3s  -4132.0548  3p  -3424.9604
       3d  -2729.2642  4s   -972.1700  4p   -739.1396  4d   -476.4697  4f   -187.6792
       5p   -108.7542
   9-  1s -93500.7376  2s -16933.0928  2p -14455.4483  3s  -4132.0573  3p  -3424.9630
       3d  -2729.2668  4s   -972.1725  4p   -739.1422  4d   -476.4722  4f   -187.6818
       5p   -108.7567
  10-  1s -93500.7381  2s -16933.0934  2p -14455.4489  3s  -4132.0579  3p  -3424.9636
       3d  -2729.2674  4s   -972.1731  4p   -739.1428  4d   -476.4729  4f   -187.6824
       5p   -108.7575
  11-  1s -93500.7350  2s -16933.0903  2p -14455.4458  3s  -4132.0548  3p  -3424.9604
       3d  -2729.2642  4s   -972.1700  4p   -739.1396  4d   -476.4697  4f   -187.6792
       5p   -108.7542
  12-  1s -93500.7340  2s -16933.0893  2p -14455.4448  3s  -4132.0537  3p  -3424.9594
       3d  -2729.2632  4s   -972.1690  4p   -739.1386  4d   -476.4687  4f   -187.6782
       5p   -108.7532
  13-  1s -93501.1219  2s -16933.4682  2p -14455.8241  3s  -4132.4346  3p  -3425.3404
       3d  -2729.6431  4s   -972.5553  4p   -739.5256  4d   -476.8560  4f   -188.0658
       5p   -109.1532
  14-  1s -93501.1225  2s -16933.4689  2p -14455.8248  3s  -4132.4353  3p  -3425.3411
       3d  -2729.6438  4s   -972.5561  4p   -739.5264  4d   -476.8567  4f   -188.0665
       5p   -109.1539
```

A level's depth is the Fermi level less its own energy:

| Site | Shell | Depth in r²SCAN (eV) | Depth in LAK (eV) |
| --- | --- | --- | --- |
| K1 | 2p | 287.492 | 290.784 |
| K2 | 2p | 287.397 | 290.680 |
| Po1 | 4f | 184.943 | 189.951 |
| Po2 | 4f | 185.482 | 190.336 |

Its holes are made in a supercell of 42 atoms, in which a hole's images lie at least 12.4 Å away. It has no gap, so the electron stays in the cell, at the Fermi level.

A hole in K1's 2p shell, on a 3×3×3 mesh. The settings with the hole are below, and then the last cycles without it and with it.

```
ENCUT = 450
LREAL = Auto
NBANDS = 152
ISMEAR = 0
SIGMA = 0.1
NELECT = 267.0
METAGGA = R2SCAN
ICORELEVEL = 2
CLNT = 1
CLN = 2
CLL = 1
CLZ = 1

       N       E                     dE             d eps       ncg     rms          rms(c)
DAV:   6    -0.188079377923E+04   -0.26182E-03   -0.23913E-03  5744   0.124E-01    0.432E-01
DAV:   7    -0.188079374663E+04    0.32597E-04   -0.22682E-04  4248   0.427E-02
   1 F= -.18807937E+04 E0= -.18807603E+04  d E =-.669430E-01
the core state eigenenergies are
   1-  1s  -3553.2198  2s   -357.7160  2p   -284.6708

       N       E                     dE             d eps       ncg     rms          rms(c)
DAV:  18    -0.201689657801E+04    0.62674E-04   -0.25061E-04  4688   0.366E-02    0.306E-01
DAV:  19    -0.201689654200E+04    0.36005E-04   -0.18520E-04  4128   0.324E-02
   1 F= -.20168965E+04 E0= -.20168609E+04  d E =-.712873E-01
```

VASP's list of core levels for the supercell without the hole has it at -284.6708 eV, and that run has its Fermi level at 2.8042 eV. So the hole adds (-2016.861) − (-1880.760) + (-284.671) − (2.804) = -423.576 eV to the level's depth.

A hole in K2's 2p shell, on a 3×3×3 mesh. The settings with the hole are below, and then the last cycles without it and with it.

```
ENCUT = 450
LREAL = Auto
NBANDS = 152
ISMEAR = 0
SIGMA = 0.1
NELECT = 267.0
METAGGA = R2SCAN
ICORELEVEL = 2
CLNT = 1
CLN = 2
CLL = 1
CLZ = 1

       N       E                     dE             d eps       ncg     rms          rms(c)
DAV:   6    -0.188078991178E+04   -0.24129E-03   -0.17135E-03  5904   0.107E-01    0.353E-01
DAV:   7    -0.188078991978E+04   -0.80028E-05   -0.21446E-04  3904   0.525E-02
   1 F= -.18807899E+04 E0= -.18807565E+04  d E =-.669299E-01
the core state eigenenergies are
   1-  1s  -3553.1265  2s   -357.6243  2p   -284.5789

       N       E                     dE             d eps       ncg     rms          rms(c)
DAV:  22    -0.201690989457E+04    0.64870E-04   -0.12170E-04  3608   0.344E-02    0.295E-01
DAV:  23    -0.201690986014E+04    0.34430E-04   -0.16432E-04  3968   0.348E-02
   1 F= -.20169099E+04 E0= -.20168726E+04  d E =-.744820E-01
```

VASP's list of core levels for the supercell without the hole has it at -284.5789 eV, and that run has its Fermi level at 2.8039 eV. So the hole adds (-2016.873) − (-1880.756) + (-284.579) − (2.804) = -423.499 eV to the level's depth.

A hole in Po1's 4f shell, on a 3×3×3 mesh. The settings with the hole are below, and then the last cycles without it and with it.

```
ENCUT = 450
LREAL = Auto
NBANDS = 157
ISMEAR = 0
SIGMA = 0.1
NELECT = 277.0
METAGGA = R2SCAN
ICORELEVEL = 2
CLNT = 2
CLN = 4
CLL = 3
CLZ = 1

       N       E                     dE             d eps       ncg     rms          rms(c)
DAV:   5    -0.187817809015E+04   -0.20905E-04   -0.27174E-03  4908   0.123E-01    0.317E-01
DAV:   6    -0.187817812043E+04   -0.30281E-04   -0.13046E-04  3952   0.605E-02
   1 F= -.18781781E+04 E0= -.18781447E+04  d E =-.669227E-01
the core state eigenenergies are
  13-  1s -93464.8501  2s -16909.2155  2p -14429.0381  3s  -4120.7359  3p  -3412.9745
       3d  -2715.9122  4s   -966.3992  4p   -733.4354  4d   -470.6274  4f   -182.2623
       5p   -106.1860

       N       E                     dE             d eps       ncg     rms          rms(c)
DAV:  12    -0.220049711536E+04   -0.61758E-04   -0.80128E-04  5628   0.104E-01    0.112E-01
DAV:  13    -0.220049714403E+04   -0.28673E-04   -0.29524E-04  4354   0.449E-02
   1 F= -.22004971E+04 E0= -.22004685E+04  d E =-.573435E-01
```

VASP's list of core levels for the supercell without the hole has it at -182.2623 eV, and that run has its Fermi level at 2.6443 eV. So the hole adds (-2200.468) − (-1878.145) + (-182.262) − (2.644) = -507.230 eV to the level's depth.

A hole in Po2's 4f shell, on a 3×3×3 mesh. The settings with the hole are below, and then the last cycles without it and with it.

```
ENCUT = 450
LREAL = Auto
NBANDS = 157
ISMEAR = 0
SIGMA = 0.1
NELECT = 277.0
METAGGA = R2SCAN
ICORELEVEL = 2
CLNT = 2
CLN = 4
CLL = 3
CLZ = 1

       N       E                     dE             d eps       ncg     rms          rms(c)
DAV:   5    -0.187816494622E+04   -0.67451E-04   -0.27972E-03  4966   0.130E-01    0.294E-01
DAV:   6    -0.187816497522E+04   -0.29004E-04   -0.12023E-04  3954   0.593E-02
   1 F= -.18781650E+04 E0= -.18781315E+04  d E =-.670369E-01
the core state eigenenergies are
  13-  1s -93465.4023  2s -16909.7560  2p -14429.5793  3s  -4121.2740  3p  -3413.5126
       3d  -2716.4495  4s   -966.9382  4p   -733.9746  4d   -471.1664  4f   -182.8011
       5p   -106.7348

       N       E                     dE             d eps       ncg     rms          rms(c)
DAV:  12    -0.219973716434E+04    0.28061E-03   -0.17660E-03  5648   0.105E-01    0.356E-01
DAV:  13    -0.219973717035E+04   -0.60018E-05   -0.23515E-04  3810   0.343E-02
   1 F= -.21997372E+04 E0= -.21997032E+04  d E =-.678416E-01
```

VASP's list of core levels for the supercell without the hole has it at -182.8011 eV, and that run has its Fermi level at 2.6447 eV. So the hole adds (-2199.703) − (-1878.131) + (-182.801) − (2.645) = -507.018 eV to the level's depth.

| Site | Depth (eV) | Hole taken from | What it adds (eV) | Sum (eV) |
| --- | --- | --- | --- | --- |
| K1 | 287.492 | K1 | -423.576 | -136.084 |
| K2 | 287.397 | K2 | -423.499 | -136.102 |
| Po1 | 184.943 | Po1 | -507.230 | -322.287 |
| Po2 | 185.482 | Po2 | -507.018 | -321.535 |

## As, a competing phase

Within 0.02 Å its space group is C2/m, and its cell of 2 atoms has these vectors in Å, which fix x, y and z: a₁ = (3.2683, -1.8763, 0.0011); a₂ = (3.2683, 1.8763, 0.0011); a₃ = (1.0708, 1.8763, 3.5552). Each atom's number in VASP's tables for this cell (a supercell has its own), its site and its fractional coordinates are:

```
  1 As1   0.77352 0.95206 0.82145
  2 As1   0.22648 0.04794 0.17855
```

| Site | Atoms in the cell | Neighbours (within 1.2 times either atom's nearest, as they are or scaled by covalent radii, with no atom but hydrogen between; a cation among anions lists only those) |
| --- | --- | --- |
| As1 | 2 | 3 As at 2.51–2.52 Å |

The ground state in r²SCAN, on a 11×12×9 mesh, where the Fermi level is at 5.4046 eV. Its core levels, by atom, are:

```
       N       E                     dE             d eps       ncg     rms          rms(c)
DAV:   6    -0.293981338962E+02    0.39108E-07   -0.53325E-07 14684   0.479E-03
   1 F= -.29398134E+02 E0= -.29397782E+02  d E =-.703284E-03

the core state eigenenergies are
   1-  1s -11780.7629  2s  -1501.3383  2p  -1319.6530  3s   -191.0715  3p   -133.6580
       3d    -38.6366
   2-  1s -11780.7629  2s  -1501.3383  2p  -1319.6530  3s   -191.0715  3p   -133.6580
       3d    -38.6366
```

The ground state in LAK, on a 11×12×9 mesh, where the Fermi level is at 5.8933 eV. Its core levels, by atom, are:

```
       N       E                     dE             d eps       ncg     rms          rms(c)
DAV:   7     0.264264723253E+02   -0.33310E-06   -0.47970E-07 14280   0.603E-03
   1 F= 0.26426472E+02 E0= 0.26426802E+02  d E =-.660001E-03

the core state eigenenergies are
   1-  1s -11794.0738  2s  -1507.8671  2p  -1326.9868  3s   -194.0888  3p   -136.3637
       3d    -40.5189
   2-  1s -11794.0738  2s  -1507.8671  2p  -1326.9868  3s   -194.0888  3p   -136.3637
       3d    -40.5189
```

A level's depth is the Fermi level less its own energy:

| Site | Shell | Depth in r²SCAN (eV) | Depth in LAK (eV) |
| --- | --- | --- | --- |
| As1 | 3d | 44.041 | 46.412 |

Its holes are made in a supercell of 28 atoms, in which a hole's images lie at least 9.1 Å away. It has no gap, so the electron stays in the cell, at the Fermi level.

A hole in As1's 3d shell, on a 4×4×4 mesh. The settings with the hole are below, and then the last cycles without it and with it.

```
ENCUT = 450
LREAL = Auto
NBANDS = 83
ISMEAR = 0
SIGMA = 0.1
METAGGA = R2SCAN
ICORELEVEL = 2
CLNT = 1
CLN = 3
CLL = 2
CLZ = 1
NELECT = 141.0

       N       E                     dE             d eps       ncg     rms          rms(c)
DAV:   5    -0.411312643645E+03    0.29130E-04   -0.76293E-05  4768   0.272E-02    0.260E-02
DAV:   6    -0.411312641999E+03    0.16455E-05   -0.54819E-05  4272   0.229E-02
   1 F= -.41131264E+03 E0= -.41130204E+03  d E =-.211960E-01
the core state eigenenergies are
   1-  1s -11780.7579  2s  -1501.3336  2p  -1319.6482  3s   -191.0671  3p   -133.6537
       3d    -38.6323

       N       E                     dE             d eps       ncg     rms          rms(c)
DAV:  12    -0.438254807335E+03    0.11020E-03   -0.22147E-04  6904   0.470E-02    0.349E-02
DAV:  13    -0.438254804355E+03    0.29796E-05   -0.20585E-04  7032   0.324E-02
   1 F= -.43825480E+03 E0= -.43824381E+03  d E =-.219792E-01
```

VASP's list of core levels for the supercell without the hole has it at -38.6323 eV, and that run has its Fermi level at 5.4240 eV. So the hole adds (-438.244) − (-411.302) + (-38.632) − (5.424) = -70.998 eV to the level's depth.

| Site | Depth (eV) | Hole taken from | What it adds (eV) | Sum (eV) |
| --- | --- | --- | --- | --- |
| As1 | 44.041 | As1 | -70.998 | -26.957 |

## Po, a competing phase

Within 0.02 Å its space group is P3221, and its cell of 3 atoms has these vectors in Å, which fix x, y and z: a₁ = (3.9586, -2.2830, 0.0074); a₂ = (3.9586, 2.2830, 0.0074); a₃ = (-0.0064, 0.0000, 6.2447). Each atom's number in VASP's tables for this cell (a supercell has its own), its site and its fractional coordinates are:

```
  1 Po1   0.00003 0.71466 0.66682
  2 Po1   0.28534 0.99997 0.33318
  3 Po1   0.71469 0.28531 0.00000
```

| Site | Atoms in the cell | Neighbours (within 1.2 times either atom's nearest, as they are or scaled by covalent radii, with no atom but hydrogen between; a cation among anions lists only those) |
| --- | --- | --- |
| Po1 | 3 | 2 Po at 3.07 Å; 4 Po at 3.53 Å |

The ground state in r²SCAN, on a 8×8×6 mesh, where the Fermi level is at 2.6947, the highest filled level at 2.4760 and the lowest empty one at 2.8913 eV. Its core levels, by atom, are:

```
       N       E                     dE             d eps       ncg     rms          rms(c)
DAV:   8    -0.178107109675E+03   -0.91264E-07   -0.24267E-07  4668   0.160E-02
   1 F= -.17810711E+03 E0= -.17810710E+03  d E =-.124582E-04

the core state eigenenergies are
   1-  1s -93465.5865  2s -16909.9395  2p -14429.7629  3s  -4121.4536  3p  -3413.6921
       3d  -2716.6297  4s   -967.1104  4p   -734.1459  4d   -471.3372  4f   -182.9716
       5p   -106.8932
   2-  1s -93465.5865  2s -16909.9395  2p -14429.7629  3s  -4121.4536  3p  -3413.6921
       3d  -2716.6297  4s   -967.1104  4p   -734.1459  4d   -471.3372  4f   -182.9716
       5p   -106.8932
   3-  1s -93465.5902  2s -16909.9432  2p -14429.7665  3s  -4121.4573  3p  -3413.6958
       3d  -2716.6334  4s   -967.1142  4p   -734.1497  4d   -471.3409  4f   -182.9753
       5p   -106.8971
```

The ground state in LAK, on a 8×8×6 mesh, where the Fermi level is at 3.1475, the highest filled level at 2.9839 and the lowest empty one at 3.2816 eV. Its core levels, by atom, are:

```
       N       E                     dE             d eps       ncg     rms          rms(c)
DAV:   9     0.163353046762E+03    0.20509E-07   -0.77708E-07  4692   0.183E-02
   1 F= 0.16335305E+03 E0= 0.16335310E+03  d E =-.104881E-03

the core state eigenenergies are
   1-  1s -93500.5649  2s -16932.9153  2p -14455.2711  3s  -4131.8806  3p  -3424.7864
       3d  -2729.0895  4s   -971.9991  4p   -738.9693  4d   -476.2996  4f   -187.5092
       5p   -108.5888
   2-  1s -93500.5649  2s -16932.9153  2p -14455.2711  3s  -4131.8806  3p  -3424.7864
       3d  -2729.0895  4s   -971.9991  4p   -738.9693  4d   -476.2996  4f   -187.5092
       5p   -108.5888
   3-  1s -93500.5689  2s -16932.9192  2p -14455.2750  3s  -4131.8845  3p  -3424.7903
       3d  -2729.0934  4s   -972.0031  4p   -738.9733  4d   -476.3036  4f   -187.5131
       5p   -108.5929
```

A level's depth is the Fermi level less its own energy:

| Site | Shell | Depth in r²SCAN (eV) | Depth in LAK (eV) |
| --- | --- | --- | --- |
| Po1 | 4f | 185.668 | 190.658 |

Its holes are made in a supercell of 36 atoms, in which a hole's images lie at least 11.1 Å away. It is taken as a metal, so the electron stays in the cell.

A hole in Po1's 4f shell, on a 3×3×3 mesh. The settings with the hole are below, and then the last cycles without it and with it.

```
ENCUT = 450
LREAL = Auto
NBANDS = 131
ISMEAR = 0
SIGMA = 0.1
NELECT = 229.0
METAGGA = R2SCAN
ICORELEVEL = 2
CLNT = 1
CLN = 4
CLL = 3
CLZ = 1

       N       E                     dE             d eps       ncg     rms          rms(c)
DAV:   5    -0.214175630455E+04   -0.38999E-04   -0.70437E-04  4480   0.724E-02    0.163E-01
DAV:   6    -0.214175632811E+04   -0.23561E-04   -0.71445E-05  2720   0.378E-02
   1 F= -.21417563E+04 E0= -.21417563E+04  d E =-.448892E-04
the core state eigenenergies are
   1-  1s -93462.7302  2s -16907.0873  2p -14426.9104  3s  -4118.6058  3p  -3410.8444
       3d  -2713.7816  4s   -964.2693  4p   -731.3056  4d   -468.4974  4f   -180.1321
       5p   -104.0623

       N       E                     dE             d eps       ncg     rms          rms(c)
DAV:  31    -0.246316008984E+04    0.13249E-03   -0.57813E-04  5042   0.111E-01    0.201E-01
DAV:  32    -0.246316012170E+04   -0.31857E-04   -0.69558E-05  2597   0.387E-02
   1 F= -.24631601E+04 E0= -.24631302E+04  d E =-.598794E-01
```

VASP's list of core levels for the supercell without the hole has it at -180.1321 eV, and that run has its Fermi level at 5.5424 eV. So the hole adds (-2463.130) − (-2141.756) + (-180.132) − (5.542) = -507.048 eV to the level's depth.

| Site | Depth (eV) | Hole taken from | What it adds (eV) | Sum (eV) |
| --- | --- | --- | --- | --- |
| Po1 | 185.668 | Po1 | -507.048 | -321.381 |

## Shifts

The mean of Po's sums in K2Po5, weighted by atoms, is -322.137 eV. So Po1's line lies at -321.886 − (-322.137) = +0.25 eV from it. The column without the hole is the same difference of the depths alone, and the error bar is how much that changes in LAK.

| Element | Reference | Mean of its sums (eV) |
| --- | --- | --- |
| K | K2Po5 | -136.093 |
| As | As | -26.957 |
| Po | K2Po5 | -322.137 |

| Line | Phase | Site | Atoms | Reference | Shift (eV) | That shell's level, without the hole (eV) | Own hole |
| --- | --- | --- | --- | --- | --- | --- | --- |
| K 2p | S1 | K1 | 2 | K2Po5 | -0.15 ± <0.01 | -0.04 | yes |
| K 2p | K2Po5 | K1 | 2 | K2Po5 | +0.01 ± <0.01 | +0.05 | yes |
| K 2p | K2Po5 | K2 | 2 | K2Po5 | -0.01 ± <0.01 | -0.05 | yes |
| As 3d | S1 | As1 | 2 | As | -0.14 ± 0.08 | -0.14 | yes |
| Po 4f | S1 | Po1 | 2 | K2Po5 | +0.25 ± 0.01 | +0.31 | yes |
| Po 4f | S1 | Po2 | 2 | K2Po5 | -0.14 ± 0.01 | +0.15 | yes |
| Po 4f | S1 | Po3 | 2 | K2Po5 | +0.32 ± 0.01 | +0.38 | no |
| Po 4f | K2Po5 | Po1 | 8 | K2Po5 | -0.15 ± 0.03 | -0.11 | yes |
| Po 4f | K2Po5 | Po2 | 2 | K2Po5 | +0.60 ± 0.12 | +0.43 | yes |
| Po 4f | Po | Po1 | 3 | K2Po5 | +0.76 ± 0.01 | +0.62 | yes |

The spacing of two elements' lines needs no valence top, and no correction for images while both holes stay compact, so its change from a competing phase is the surer mark. Its error bar is how much the same change, taken from the depths alone, differs in LAK.

| Lines | Phase | Competing phase | Difference of the mean sums (eV) | The same in the competing phase (eV) | Change (eV) |
| --- | --- | --- | --- | --- | --- |
| Po 4f − K 2p | S1 | K2Po5 | -185.754 | -186.044 | +0.29 ± 0.02 |

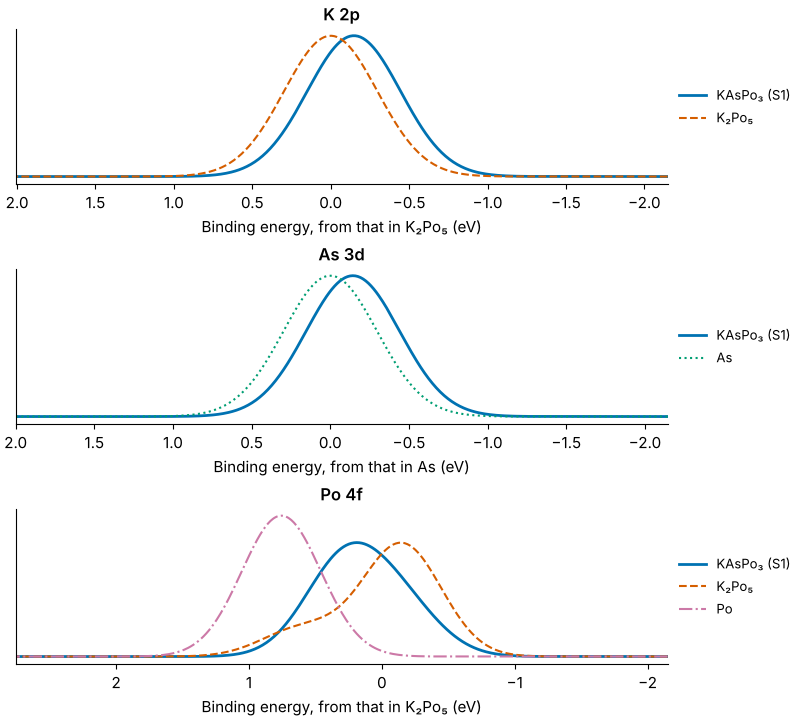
The core-level photoemission lines of KAsPo3 (S1) and of its competing phases, with a core hole, in r²SCAN. Each crystal's energies are counted from its own valence top, or Fermi level if it has no gap, so unless both are metals, an offset between two crystals' lines includes the difference between those zeros. Each panel's zero is the mean line of the phase that its axis names. Lines are drawn 0.7 eV wide, without spin–orbit partners or satellites.

## Wall times

Each is the whole time from the start to the converged result. Like runs can differ several times over from one machine to another.

```
VASP, r²SCAN, core levels, KAsPo3 (S1), 10 atoms, 500 eV, 6×6×4 k-points: 3.4 min on 16 virtual CPU cores (AMD EPYC)
VASP, LAK, core levels, KAsPo3 (S1), 10 atoms, 500 eV, 6×6×4 k-points: 4.0 min on 16 virtual CPU cores (AMD EPYC)
VASP, r²SCAN, ground state and a hole in K1's 2p, KAsPo3 (S1), 40 atoms, 450 eV, 3×3×3 k-points: 7.0 min on 16 virtual CPU cores (AMD EPYC)
VASP, r²SCAN, ground state and a hole in As1's 3d, KAsPo3 (S1), 40 atoms, 450 eV, 3×3×3 k-points: 11.8 min on 16 virtual CPU cores (AMD EPYC)
VASP, r²SCAN, ground state and a hole in Po1's 4f, KAsPo3 (S1), 40 atoms, 450 eV, 3×3×3 k-points: 7.7 min on 16 virtual CPU cores (AMD EPYC)
VASP, r²SCAN, ground state and a hole in Po2's 4f, KAsPo3 (S1), 40 atoms, 450 eV, 3×3×3 k-points: 11.6 min on 16 virtual CPU cores (AMD EPYC)
VASP, r²SCAN, core levels, K2Po5, 14 atoms, 500 eV, 5×5×4 k-points: 6.9 min on 16 virtual CPU cores (AMD EPYC)
VASP, LAK, core levels, K2Po5, 14 atoms, 500 eV, 5×5×4 k-points: 6.3 min on 16 virtual CPU cores (Intel(R) Xeon(R) Processor)
VASP, r²SCAN, ground state and a hole in K1's 2p, K2Po5, 42 atoms, 450 eV, 3×3×3 k-points: 15.9 min on 16 virtual CPU cores (AMD EPYC)
VASP, r²SCAN, ground state and a hole in K2's 2p, K2Po5, 42 atoms, 450 eV, 3×3×3 k-points: 18.3 min on 16 virtual CPU cores (Intel(R) Xeon(R) Processor)
VASP, r²SCAN, ground state and a hole in Po1's 4f, K2Po5, 42 atoms, 450 eV, 3×3×3 k-points: 11.6 min on 16 virtual CPU cores (AMD EPYC)
VASP, r²SCAN, ground state and a hole in Po2's 4f, K2Po5, 42 atoms, 450 eV, 3×3×3 k-points: 18.4 min on 16 virtual CPU cores (AMD EPYC)
VASP, r²SCAN, core levels, As, 2 atoms, 500 eV, 11×12×9 k-points: 0.45 min on 16 virtual CPU cores (AMD EPYC)
VASP, LAK, core levels, As, 2 atoms, 500 eV, 11×12×9 k-points: 0.53 min on 16 virtual CPU cores (AMD EPYC)
VASP, r²SCAN, ground state and a hole in As1's 3d, As, 28 atoms, 450 eV, 4×4×4 k-points: 3.5 min on 16 virtual CPU cores (AMD EPYC)
VASP, r²SCAN, core levels, Po, 3 atoms, 500 eV, 8×8×6 k-points: 0.50 min on 16 virtual CPU cores (AMD EPYC)
VASP, LAK, core levels, Po, 3 atoms, 500 eV, 8×8×6 k-points: 1.1 min on 16 virtual CPU cores (AMD EPYC)
VASP, r²SCAN, ground state and a hole in Po1's 4f, Po, 36 atoms, 450 eV, 3×3×3 k-points: 9.6 min on 16 virtual CPU cores (AMD EPYC)
```
